# Infrared spectrum and reflectivity: Mg5Zn8Sn5O4F28, polymorph F1

The nominal charges in Mg5Zn8Sn5O4F28 are Mg +2, Zn +2, Sn +2, O -2 and F -1.

The state of this polymorph that was run is F1-1.

## The lines

A vibration absorbs infrared light if it moves charge. Its dipole p is the sum over the atoms of the Born charge times the mass-weighted eigenvector over the root of the mass. The modes are from r²SCAN+rVV10 and the Born charges from r²SCAN, both in our DFT code. A line's strength, averaged over directions, is 974.88 |p|² in km/mol of cells, with p in e/√amu. For the strongest, at 410 cm⁻¹ (A), that is 974.88 × 0.54082 = 527.2 km/mol, and the cell holds one formula unit.

| cm⁻¹ | µm | Symmetry | Strength (km/mol per formula unit) | Share of all (%) | Share along x, y, z (%) | Kinetic energy and motion |
| --- | --- | --- | --- | --- | --- | --- |
| 42.7 | 234.1 | A | 12.7 | 0.1 | 13 2 85 | Sn 48%, Zn 23%, F 22% |
| 50.8 | 196.9 | A | 39.6 | 0.3 | 17 37 46 | Zn 37%, Sn 32%, F 26% |
| 52.7 | 189.6 | A | 2.56 | 0.0 | 35 11 54 | Sn 55%, Zn 21%, F 20% |
| 56.5 | 176.9 | A | 3.14 | 0.0 | 76 1 23 | Sn 64%, Zn 21% |
| 61.2 | 163.4 | A | 9.42 | 0.1 | 0 12 88 | Sn 54%, F 22%, Zn 18% |
| 62.8 | 159.2 | A | 14.0 | 0.1 | 69 28 3 | Sn 47%, Zn 28%, F 20% |
| 67.7 | 147.7 | A | 11.0 | 0.1 | 51 0 49 | Sn 52%, Zn 27%, F 16% |
| 73.2 | 136.6 | A | 27.7 | 0.2 | 84 16 0 | Zn 41%, Sn 40% |
| 76.0 | 131.5 | A | 18.8 | 0.1 | 13 19 69 | Sn 50%, F 22%, Zn 22% |
| 77.5 | 129.0 | A | 16.0 | 0.1 | 26 2 72 | Sn 50%, F 30% |
| 82.0 | 122.0 | A | 5.70 | 0.0 | 31 54 15 | Sn 46%, Zn 37% |
| 83.4 | 119.9 | A | 47.7 | 0.3 | 30 54 16 | Sn 36%, F 33%, Zn 27% |
| 84.6 | 118.2 | A | 41.5 | 0.3 | 13 62 24 | Zn 38%, Sn 30%, F 25% |
| 90.1 | 110.9 | A | 75.3 | 0.5 | 14 7 79 | Zn 35%, Sn 32%, F 24% |
| 93.1 | 107.4 | A | 2.26 | 0.0 | 41 1 58 | Zn 41%, Sn 31%, F 21% |
| 93.5 | 107.0 | A | 29.6 | 0.2 | 54 20 26 | Zn 34%, Sn 33%, F 27% |
| 98.9 | 101.1 | A | 25.5 | 0.2 | 3 31 66 | Sn 42%, Zn 30%, F 22% |
| 101.5 | 98.5 | A | 26.0 | 0.2 | 6 10 84 | Zn 41%, Sn 27%, F 27% |
| 106.8 | 93.6 | A | 79.1 | 0.5 | 48 27 25 | F 42%, Zn 31%, Sn 22% |
| 109.5 | 91.4 | A | 92.2 | 0.6 | 78 21 0 | Zn 45%, F 24%, Sn 24% |
| 114.1 | 87.6 | A | 46.8 | 0.3 | 15 80 5 | F 49%, Zn 35% |
| 115.8 | 86.4 | A | 52.4 | 0.3 | 8 91 0 | F 57%, Sn 21% |
| 116.3 | 86.0 | A | 12.5 | 0.1 | 39 4 58 | Zn 41%, F 35%, Sn 16% |
| 120.8 | 82.8 | A | 40.9 | 0.3 | 5 60 35 | F 37%, Zn 30%, Sn 28% |
| 121.9 | 82.1 | A | 60.6 | 0.4 | 89 10 1 | F 48%, Sn 28%, Zn 21% |
| 123.6 | 80.9 | A | 8.96 | 0.1 | 28 46 26 | F 55%, Zn 31% |
| 128.1 | 78.0 | A | 5.99 | 0.0 | 1 15 85 | F 55%, Sn 27% |
| 129.8 | 77.1 | A | 124 | 0.8 | 1 0 98 | F 56%, Zn 28% |
| 132.4 | 75.5 | A | 6.16 | 0.0 | 8 69 23 | F 60%, Zn 29% |
| 135.8 | 73.6 | A | 106 | 0.7 | 6 65 29 | F 45%, Zn 35% |
| 136.5 | 73.2 | A | 53.4 | 0.3 | 1 0 99 | F 59%, Zn 24% |
| 138.3 | 72.3 | A | 121 | 0.8 | 52 0 48 | F 63%, Zn 25% |
| 140.7 | 71.1 | A | 120 | 0.8 | 4 88 8 | F 74% |
| 142.5 | 70.2 | A | 7.72 | 0.0 | 32 36 32 | F 56%, Zn 30% |
| 144.9 | 69.0 | A | 15.7 | 0.1 | 68 3 29 | F 65%, Zn 24% |
| 147.8 | 67.7 | A | 207 | 1.3 | 7 34 59 | F 78% |
| 151.5 | 66.0 | A | 21.2 | 0.1 | 48 43 9 | F 69%, Zn 18% |
| 152.9 | 65.4 | A | 13.0 | 0.1 | 43 36 21 | F 67%, Zn 19% |
| 154.8 | 64.6 | A | 159 | 1.0 | 13 60 27 | F 73%, Zn 21% |
| 159.6 | 62.6 | A | 35.4 | 0.2 | 82 12 6 | F 59%, Zn 27% |
| 160.1 | 62.5 | A | 126 | 0.8 | 1 55 44 | F 64%, Zn 26% |
| 162.5 | 61.6 | A | 45.1 | 0.3 | 66 14 20 | F 64%, Zn 27% |
| 163.1 | 61.3 | A | 86.4 | 0.6 | 0 42 58 | F 52%, Zn 36% |
| 165.0 | 60.6 | A | 115 | 0.7 | 33 11 56 | F 62% |
| 169.5 | 59.0 | A | 103 | 0.7 | 44 25 31 | F 69%, Zn 18% |
| 170.9 | 58.5 | A | 44.7 | 0.3 | 17 68 15 | F 51%, Zn 31% |
| 172.4 | 58.0 | A | 17.1 | 0.1 | 0 72 28 | F 50%, Zn 30% |
| 175.2 | 57.1 | A | 151 | 1.0 | 21 75 4 | F 62%, Zn 26% |
| 176.0 | 56.8 | A | 92.6 | 0.6 | 3 0 97 | F 59%, Zn 28% |
| 179.7 | 55.6 | A | 252 | 1.6 | 40 5 55 | F 59%, Zn 22% |
| 183.4 | 54.5 | A | 58.2 | 0.4 | 4 1 96 | F 63%, Zn 15% |
| 185.6 | 53.9 | A | 43.2 | 0.3 | 86 1 13 | F 74% |
| 187.0 | 53.5 | A | 84.3 | 0.5 | 99 1 0 | F 73%, Zn 16% |
| 188.9 | 52.9 | A | 25.7 | 0.2 | 3 93 4 | F 70% |
| 190.0 | 52.6 | A | 60.3 | 0.4 | 37 62 1 | F 68%, Zn 25% |
| 197.3 | 50.7 | A | 43.6 | 0.3 | 41 58 1 | F 72%, Zn 17% |
| 199.3 | 50.2 | A | 114 | 0.7 | 53 2 46 | F 70%, Zn 17% |
| 200.7 | 49.8 | A | 26.4 | 0.2 | 22 76 1 | F 66%, Zn 20% |
| 201.7 | 49.6 | A | 81.4 | 0.5 | 7 49 45 | F 57%, Zn 28% |
| 204.9 | 48.8 | A | 159 | 1.0 | 53 43 4 | Zn 47%, F 43% |
| 206.4 | 48.4 | A | 53.9 | 0.3 | 83 0 16 | F 57%, Zn 34% |
| 210.1 | 47.6 | A | 165 | 1.0 | 91 8 0 | F 64%, Zn 20% |
| 211.1 | 47.4 | A | 4.60 | 0.0 | 0 72 27 | F 64%, Zn 24% |
| 217.6 | 46.0 | A | 338 | 2.2 | 0 15 85 | F 56%, Zn 21%, Sn 19% |
| 221.5 | 45.2 | A | 64.6 | 0.4 | 36 23 40 | F 69%, Zn 20% |
| 223.2 | 44.8 | A | 110 | 0.7 | 32 26 42 | F 64%, Zn 19% |
| 225.3 | 44.4 | A | 8.22 | 0.1 | 1 60 39 | F 68%, Zn 15% |
| 227.0 | 44.1 | A | 76.8 | 0.5 | 60 17 23 | F 72% |
| 229.7 | 43.5 | A | 16.2 | 0.1 | 8 86 5 | F 67%, Zn 22% |
| 234.6 | 42.6 | A | 22.7 | 0.1 | 48 4 48 | F 68%, Zn 19% |
| 239.3 | 41.8 | A | 85.2 | 0.5 | 45 51 3 | F 72% |
| 242.6 | 41.2 | A | 111 | 0.7 | 48 1 51 | F 72% |
| 244.4 | 40.9 | A | 91.1 | 0.6 | 0 99 1 | F 58%, Zn 28% |
| 245.5 | 40.7 | A | 18.7 | 0.1 | 0 89 11 | F 66%, Zn 23% |
| 246.4 | 40.6 | A | 13.2 | 0.1 | 0 10 90 | F 55%, Zn 29% |
| 248.6 | 40.2 | A | 122 | 0.8 | 88 5 7 | F 76% |
| 253.9 | 39.4 | A | 74.2 | 0.5 | 51 1 48 | F 78% |
| 258.2 | 38.7 | A | 22.7 | 0.1 | 39 58 3 | F 80% |
| 261.0 | 38.3 | A | 1.69 | 0.0 | 2 98 0 | F 76% |
| 263.5 | 38.0 | A | 52.3 | 0.3 | 96 4 0 | F 61%, Zn 22% |
| 265.8 | 37.6 | A | 197 | 1.3 | 13 16 71 | F 69% |
| 271.9 | 36.8 | A | 142 | 0.9 | 11 27 62 | F 69% |
| 274.6 | 36.4 | A | 143 | 0.9 | 64 36 1 | F 63%, Mg 19% |
| 277.9 | 36.0 | A | 101 | 0.6 | 16 40 45 | F 71% |
| 283.1 | 35.3 | A | 153 | 1.0 | 2 10 88 | F 77% |
| 285.7 | 35.0 | A | 97.8 | 0.6 | 68 31 1 | F 77% |
| 288.0 | 34.7 | A | 161 | 1.0 | 45 52 4 | F 77% |
| 288.6 | 34.7 | A | 370 | 2.4 | 3 51 47 | F 76% |
| 292.1 | 34.2 | A | 87.2 | 0.6 | 0 0 99 | F 83% |
| 298.3 | 33.5 | A | 216 | 1.4 | 27 1 72 | F 75% |
| 303.0 | 33.0 | A | 267 | 1.7 | 10 12 77 | F 71% |
| 307.7 | 32.5 | A | 89.5 | 0.6 | 16 7 77 | F 80%; stretches Zn–F |
| 310.5 | 32.2 | A | 121 | 0.8 | 0 63 37 | F 65%, Mg 16% |
| 311.6 | 32.1 | A | 77.6 | 0.5 | 59 0 41 | F 62%, Mg 20% |
| 314.6 | 31.8 | A | 110 | 0.7 | 0 0 100 | F 71% |
| 317.8 | 31.5 | A | 11.1 | 0.1 | 1 93 6 | F 71% |
| 319.4 | 31.3 | A | 72.3 | 0.5 | 1 81 19 | F 76%; stretches Zn–F |
| 326.5 | 30.6 | A | 152 | 1.0 | 0 68 32 | F 72% |
| 328.8 | 30.4 | A | 18.8 | 0.1 | 76 21 3 | F 77% |
| 334.7 | 29.9 | A | 118 | 0.8 | 22 68 10 | F 71%, O 16% |
| 339.1 | 29.5 | A | 118 | 0.8 | 51 1 48 | F 67%, Mg 18% |
| 342.3 | 29.2 | A | 33.5 | 0.2 | 81 16 2 | F 78% |
| 350.9 | 28.5 | A | 262 | 1.7 | 34 60 7 | F 71% |
| 352.4 | 28.4 | A | 89.3 | 0.6 | 36 61 3 | F 71%; stretches Zn–F |
| 361.9 | 27.6 | A | 415 | 2.6 | 6 0 94 | F 43%, Mg 28%, O 23% |
| 362.4 | 27.6 | A | 31.9 | 0.2 | 1 37 63 | F 76% |
| 365.5 | 27.4 | A | 88.7 | 0.6 | 14 15 71 | F 58%, Mg 30%; stretches Mg–F |
| 371.2 | 26.9 | A | 132 | 0.8 | 71 0 29 | F 60%, Mg 27% |
| 376.8 | 26.5 | A | 401 | 2.6 | 0 23 77 | F 68%, Mg 21%; stretches Zn–F and Mg–F |
| 382.4 | 26.1 | A | 79.8 | 0.5 | 1 22 78 | Mg 50%, F 35% |
| 386.1 | 25.9 | A | 85.2 | 0.5 | 66 32 2 | F 62%, Mg 23%; stretches Mg–F |
| 395.0 | 25.3 | A | 153 | 1.0 | 0 8 92 | F 58%, Mg 31%; stretches Mg–F |
| 396.8 | 25.2 | A | 33.1 | 0.2 | 20 41 39 | F 58%, Mg 33%; stretches Mg–F |
| 397.1 | 25.2 | A | 176 | 1.1 | 69 27 3 | F 65%, Mg 23%; stretches Mg–F |
| 403.5 | 24.8 | A | 55.0 | 0.4 | 4 90 6 | F 52%, O 27%, Mg 15% |
| 405.6 | 24.7 | A | 63.9 | 0.4 | 90 0 9 | F 59%, Mg 25% |
| 409.9 | 24.4 | A | 527 | 3.4 | 2 88 10 | F 63%, Mg 20%; stretches Mg–F |
| 414.1 | 24.1 | A | 23.8 | 0.2 | 0 29 71 | F 49%, Mg 42% |
| 421.6 | 23.7 | A | 227 | 1.4 | 10 46 44 | F 45%, O 38% |
| 427.8 | 23.4 | A | 145 | 0.9 | 9 34 58 | F 43%, Mg 33%, O 20%; stretches Mg–F |
| 430.6 | 23.2 | A | 357 | 2.3 | 96 0 4 | F 54%, Mg 24%, O 19%; stretches Mg–F |
| 435.3 | 23.0 | A | 108 | 0.7 | 12 84 4 | F 69%, Mg 17%; stretches Zn–F and Mg–F |
| 437.1 | 22.9 | A | 277 | 1.8 | 5 92 3 | F 53%, O 26%, Mg 17%; stretches Mg–F and Zn–F |
| 438.5 | 22.8 | A | 393 | 2.5 | 29 61 10 | F 65%, Mg 17%; stretches Mg–F and Zn–F |
| 444.4 | 22.5 | A | 324 | 2.1 | 31 43 25 | F 67%; stretches Zn–F |
| 447.4 | 22.3 | A | 108 | 0.7 | 49 43 8 | F 65%, O 18%; stretches Mg–F and Zn–F |
| 452.5 | 22.1 | A | 208 | 1.3 | 0 100 0 | F 63%, O 22%; stretches Zn–F |
| 458.1 | 21.8 | A | 78.8 | 0.5 | 29 43 28 | F 68%, O 16%; stretches Zn–F and Mg–F |
| 461.9 | 21.7 | A | 281 | 1.8 | 98 0 2 | F 65%; stretches Mg–F and Zn–F |
| 465.3 | 21.5 | A | 19.3 | 0.1 | 89 4 7 | F 65%, O 20%; stretches Mg–F and Zn–F |
| 468.3 | 21.4 | A | 383 | 2.4 | 69 4 27 | F 65%; stretches Zn–F |
| 472.9 | 21.1 | A | 191 | 1.2 | 69 12 19 | F 47%, O 39% |
| 484.3 | 20.6 | A | 45.2 | 0.3 | 85 0 15 | F 68%, Mg 16%; stretches Mg–F and Zn–F |
| 496.6 | 20.1 | A | 40.0 | 0.3 | 46 1 53 | F 79%; stretches Zn–F and Mg–F |
| 502.0 | 19.9 | A | 463 | 2.9 | 24 42 34 | F 55%, O 25%, Mg 16%; stretches Mg–F |
| 505.7 | 19.8 | A | 128 | 0.8 | 59 15 26 | F 64%, O 21%; stretches Mg–F and Zn–F |
| 507.1 | 19.7 | A | 254 | 1.6 | 8 40 53 | F 65%, O 17%; stretches Mg–F |
| 508.3 | 19.7 | A | 114 | 0.7 | 3 59 38 | F 64%, O 16%, Mg 16%; stretches Mg–F and Zn–F |
| 517.8 | 19.3 | A | 180 | 1.1 | 1 93 6 | F 63%, Mg 28%; stretches Mg–F |
| 521.4 | 19.2 | A | 120 | 0.8 | 78 4 18 | F 56%, O 29% |
| 528.7 | 18.9 | A | 81.4 | 0.5 | 2 63 35 | F 48%, Mg 35%; stretches Mg–F |
| 530.5 | 18.8 | A | 71.6 | 0.5 | 1 1 99 | F 50%, O 30%, Mg 16%; stretches Mg–F and Zn–F |
| 533.8 | 18.7 | A | 393 | 2.5 | 98 1 0 | F 50%, Mg 45%; stretches Mg–F |
| 547.5 | 18.3 | A | 51.6 | 0.3 | 89 3 9 | O 52%, F 28% |
| 572.3 | 17.5 | A | 103 | 0.7 | 79 6 15 | O 83% |
| 591.4 | 16.9 | A | 33.5 | 0.2 | 4 44 52 | O 83% |
| 596.1 | 16.8 | A | 63.8 | 0.4 | 81 12 6 | O 83% |

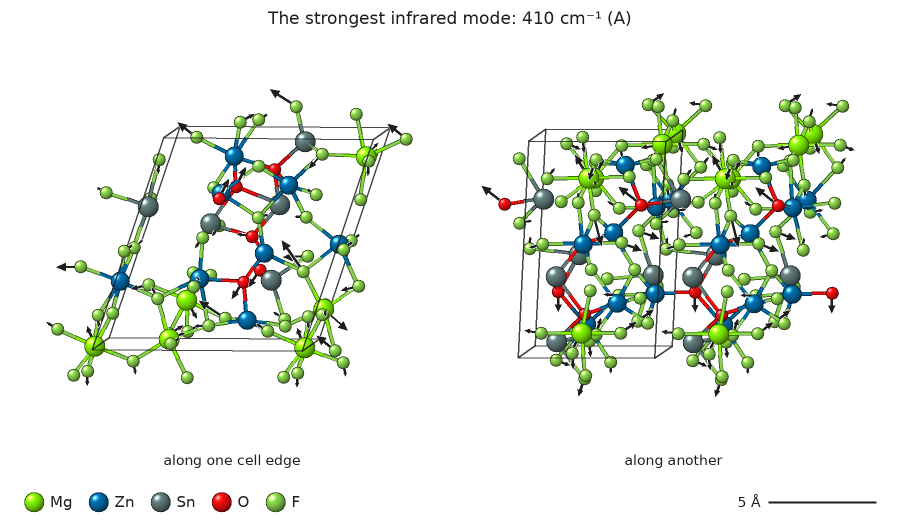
The strongest infrared mode of polymorph F1 of Mg5Zn8Sn5O4F28, at 410 cm⁻¹ (A). Its kinetic energy and motion: F 63%, Mg 20%; stretches Mg–F. The arrows give the atoms' displacements, much enlarged and seen along two edges of the cell. Those under 15% of the largest are left out.

## The spectrum

A line's oscillator tensor is S(αβ) = 4π(e²/4πε₀) p(α) p(β)/V, with e²/4πε₀ = 14.400 eV Å and V = 637.00 Å³, times 521.47² to put it in cm⁻². With ε∞, from the permittivity's run, in the last row:

| cm⁻¹ | S xx | yy | zz | yz | xz | xy |
| --- | --- | --- | --- | --- | --- | --- |
| 42.7 | 132 | 22 | 850 | -138 | 335 | -54 |
| 50.8 | 526 | 1156 | 1456 | 1297 | 875 | 780 |
| 52.7 | 70 | 23 | 109 | -50 | 88 | -40 |
| 56.5 | 189 | 3 | 56 | -13 | 103 | -24 |
| 61.2 | 1 | 91 | 655 | 245 | -18 | -7 |
| 62.8 | 763 | 307 | 37 | -106 | -168 | 484 |
| 67.7 | 443 | 0 | 430 | -8 | 436 | -8 |
| 73.2 | 1845 | 352 | 0 | 11 | 25 | 806 |
| 76.0 | 191 | 279 | 1022 | 534 | -442 | -231 |
| 77.5 | 328 | 29 | 912 | -162 | 547 | -97 |
| 82.0 | 141 | 245 | 66 | -127 | -96 | 186 |
| 83.4 | 1147 | 2027 | 608 | -1111 | 835 | -1525 |
| 84.6 | 433 | 2053 | 804 | 1285 | 590 | 943 |
| 90.1 | 810 | 414 | 4742 | 1401 | 1959 | 579 |
| 93.1 | 73 | 3 | 103 | -16 | -87 | 14 |
| 93.5 | 1274 | 467 | 608 | -533 | 880 | -772 |
| 98.9 | 69 | 619 | 1331 | 908 | -304 | -207 |
| 101.5 | 124 | 208 | 1729 | 599 | -464 | -161 |
| 106.8 | 2989 | 1691 | 1589 | -1639 | 2179 | -2248 |
| 109.5 | 5715 | 1562 | 25 | -199 | -381 | 2987 |
| 114.1 | 544 | 2981 | 182 | -737 | -315 | 1274 |
| 115.8 | 351 | 3785 | 13 | -226 | -69 | 1153 |
| 116.3 | 383 | 36 | 569 | 144 | 466 | 118 |
| 120.8 | 159 | 1956 | 1128 | 1485 | -424 | -558 |
| 121.9 | 4261 | 467 | 70 | 181 | 547 | 1411 |
| 123.6 | 199 | 326 | 185 | 246 | 192 | 255 |
| 128.1 | 3 | 69 | 402 | 167 | 36 | 15 |
| 129.8 | 116 | 42 | 9650 | 634 | -1057 | -69 |
| 132.4 | 37 | 338 | 113 | 196 | -65 | -111 |
| 135.8 | 516 | 5443 | 2435 | 3640 | 1121 | 1676 |
| 136.5 | 51 | 1 | 4177 | -71 | -460 | 8 |
| 138.3 | 4979 | 3 | 4625 | 116 | -4799 | -120 |
| 140.7 | 396 | 8409 | 720 | 2460 | -534 | -1826 |
| 142.5 | 193 | 223 | 195 | 209 | -194 | -208 |
| 144.9 | 843 | 36 | 362 | 115 | 552 | 175 |
| 147.8 | 1153 | 5628 | 9633 | -7363 | -3332 | 2547 |
| 151.5 | 807 | 727 | 144 | 324 | -341 | -766 |
| 152.9 | 441 | 374 | 218 | -286 | -310 | 406 |
| 154.8 | 1579 | 7586 | 3465 | -5127 | 2339 | -3461 |
| 159.6 | 2300 | 336 | 170 | -239 | 625 | -879 |
| 160.1 | 101 | 5463 | 4415 | -4912 | 666 | -741 |
| 162.5 | 2347 | 497 | 730 | -602 | -1309 | 1080 |
| 163.1 | 9 | 2873 | 3962 | 3374 | 189 | 161 |
| 165.0 | 2976 | 1036 | 5123 | 2304 | 3905 | 1756 |
| 169.5 | 3576 | 2064 | 2529 | -2285 | -3007 | 2717 |
| 170.9 | 599 | 2404 | 536 | 1135 | 567 | 1200 |
| 172.4 | 1 | 975 | 380 | 609 | -16 | -25 |
| 175.2 | 2469 | 9001 | 516 | 2156 | -1129 | -4715 |
| 176.0 | 190 | 1 | 7147 | 90 | 1166 | 15 |
| 179.7 | 7982 | 955 | 10997 | 3241 | 9369 | 2761 |
| 183.4 | 178 | 26 | 4405 | 339 | 885 | 68 |
| 185.6 | 2932 | 30 | 462 | -119 | 1164 | -299 |
| 187.0 | 6601 | 73 | 6 | 20 | -194 | -694 |
| 188.9 | 60 | 1887 | 87 | -405 | 72 | -336 |
| 190.0 | 1784 | 2949 | 45 | -362 | -282 | 2294 |
| 197.3 | 1411 | 2000 | 46 | -302 | 254 | -1680 |
| 199.3 | 4765 | 150 | 4144 | 790 | -4444 | -847 |
| 200.7 | 466 | 1594 | 30 | 220 | 119 | 862 |
| 201.7 | 427 | 3149 | 2878 | -3010 | 1108 | -1159 |
| 204.9 | 6714 | 5415 | 450 | 1561 | 1739 | 6030 |
| 206.4 | 3565 | 9 | 698 | -80 | -1577 | 181 |
| 210.1 | 11921 | 1091 | 43 | 215 | 712 | 3606 |
| 211.1 | 0 | 264 | 100 | 163 | -6 | -10 |
| 217.6 | 86 | 3921 | 22761 | -9447 | -1400 | 581 |
| 221.5 | 1852 | 1200 | 2068 | -1575 | 1957 | -1491 |
| 223.2 | 2742 | 2269 | 3669 | 2885 | -3172 | -2494 |
| 225.3 | 7 | 389 | 254 | 315 | 43 | 54 |
| 227.0 | 3668 | 1036 | 1385 | 1198 | -2254 | -1949 |
| 229.7 | 108 | 1109 | 66 | 270 | -84 | -346 |
| 234.6 | 863 | 79 | 859 | -261 | -861 | 262 |
| 239.3 | 3058 | 3476 | 217 | 868 | -814 | -3260 |
| 242.6 | 4261 | 81 | 4447 | 600 | 4353 | 587 |
| 244.4 | 6 | 7156 | 52 | 611 | 18 | 213 |
| 245.5 | 3 | 1314 | 163 | 463 | 22 | 63 |
| 246.4 | 3 | 105 | 936 | -314 | -51 | 17 |
| 248.6 | 8510 | 464 | 678 | 561 | -2402 | -1988 |
| 253.9 | 3014 | 34 | 2835 | -309 | 2923 | -318 |
| 258.2 | 701 | 1042 | 55 | -240 | 197 | -854 |
| 261.0 | 2 | 131 | 0 | -5 | -1 | 17 |
| 263.5 | 3990 | 155 | 1 | -10 | -48 | 786 |
| 265.8 | 1987 | 2549 | 11062 | 5310 | -4688 | -2250 |
| 271.9 | 1214 | 3050 | 6966 | 4610 | 2908 | 1924 |
| 274.6 | 7221 | 4051 | 67 | 521 | -695 | -5409 |
| 277.9 | 1260 | 3167 | 3568 | 3362 | -2120 | -1998 |
| 283.1 | 278 | 1188 | 10697 | 3565 | 1724 | 574 |
| 285.7 | 5236 | 2416 | 96 | 482 | 709 | 3557 |
| 288.0 | 5697 | 6604 | 449 | -1721 | -1599 | 6134 |
| 288.6 | 756 | 14809 | 13738 | 14263 | 3223 | 3346 |
| 292.1 | 27 | 18 | 6862 | 350 | -427 | -22 |
| 298.3 | 4601 | 143 | 12355 | 1329 | 7540 | 811 |
| 303.0 | 2141 | 2640 | 16389 | 6578 | -5923 | -2377 |
| 307.7 | 1102 | 498 | 5493 | -1654 | 2460 | -741 |
| 310.5 | 45 | 6042 | 3536 | -4622 | -400 | 523 |
| 311.6 | 3638 | 10 | 2503 | -158 | 3018 | -191 |
| 314.6 | 29 | 2 | 8656 | -116 | -498 | 7 |
| 317.8 | 9 | 818 | 51 | 204 | 21 | 85 |
| 319.4 | 35 | 4616 | 1077 | 2230 | -195 | -404 |
| 326.5 | 8 | 8154 | 3914 | 5649 | 172 | 249 |
| 328.8 | 1136 | 308 | 46 | 119 | -228 | -592 |
| 334.7 | 2040 | 6382 | 950 | 2462 | -1392 | -3608 |
| 339.1 | 4769 | 119 | 4460 | -727 | 4612 | -752 |
| 342.3 | 2157 | 435 | 65 | 168 | 375 | 969 |
| 350.9 | 6960 | 12339 | 1437 | -4211 | -3162 | 9268 |
| 352.4 | 2577 | 4303 | 198 | -923 | 714 | -3330 |
| 361.9 | 2063 | 21 | 30797 | 803 | 7970 | 208 |
| 362.4 | 15 | 923 | 1587 | 1210 | -154 | -117 |
| 365.5 | 1001 | 1038 | 4992 | 2276 | 2236 | 1019 |
| 371.2 | 7471 | 4 | 3016 | -112 | 4747 | -177 |
| 376.8 | 1 | 7266 | 24523 | -13349 | -142 | 77 |
| 382.4 | 34 | 1361 | 4925 | -2589 | 407 | -214 |
| 386.1 | 4452 | 2185 | 118 | 507 | -724 | -3119 |
| 395.0 | 0 | 1005 | 11127 | -3344 | 25 | -8 |
| 396.8 | 524 | 1065 | 1031 | 1048 | 735 | 747 |
| 397.1 | 9669 | 3793 | 480 | 1350 | 2155 | 6056 |
| 403.5 | 195 | 3907 | 254 | 997 | -223 | -872 |
| 405.6 | 4580 | 3 | 479 | 38 | 1481 | 118 |
| 409.9 | 1009 | 36783 | 3984 | -12106 | -2005 | 6092 |
| 414.1 | 0 | 541 | 1341 | 852 | 3 | 2 |
| 421.6 | 1763 | 8352 | 7850 | 8097 | -3720 | -3837 |
| 427.8 | 982 | 3855 | 6614 | -5049 | 2548 | -1945 |
| 430.6 | 27180 | 4 | 1074 | -68 | 5404 | -343 |
| 435.3 | 1046 | 7214 | 308 | -1492 | -568 | 2747 |
| 437.1 | 1156 | 20183 | 601 | 3482 | -833 | -4831 |
| 438.5 | 8920 | 19061 | 3120 | -7711 | -5275 | 13039 |
| 444.4 | 8072 | 11074 | 6539 | -8510 | 7266 | -9455 |
| 447.4 | 4154 | 3697 | 671 | -1575 | 1669 | -3919 |
| 452.5 | 27 | 16477 | 13 | 469 | -19 | -664 |
| 458.1 | 1797 | 2707 | 1737 | -2168 | -1766 | 2206 |
| 461.9 | 21794 | 15 | 431 | -79 | -3066 | 563 |
| 465.3 | 1362 | 61 | 103 | -79 | 375 | -288 |
| 468.3 | 21103 | 1080 | 8192 | -2975 | -13148 | 4775 |
| 472.9 | 10450 | 1887 | 2825 | -2309 | 5433 | -4440 |
| 484.3 | 3051 | 12 | 520 | 80 | 1260 | 194 |
| 496.6 | 1446 | 36 | 1691 | 247 | -1564 | -228 |
| 502.0 | 8804 | 15507 | 12346 | 13837 | -10426 | -11684 |
| 505.7 | 6001 | 1510 | 2619 | -1988 | -3965 | 3010 |
| 507.1 | 1584 | 7962 | 10605 | 9189 | -4098 | -3551 |
| 508.3 | 227 | 5322 | 3448 | 4284 | -884 | -1099 |
| 517.8 | 199 | 13236 | 835 | -3324 | -407 | 1621 |
| 521.4 | 7429 | 387 | 1661 | -802 | -3513 | 1696 |
| 528.7 | 117 | 4055 | 2276 | 3038 | -517 | -690 |
| 530.5 | 40 | 38 | 5597 | 459 | 471 | 39 |
| 533.8 | 30679 | 351 | 123 | 208 | 1940 | 3282 |
| 547.5 | 3623 | 103 | 362 | -193 | 1145 | -612 |
| 572.3 | 6442 | 492 | 1213 | -773 | -2796 | 1780 |
| 591.4 | 109 | 1173 | 1369 | -1267 | -386 | 357 |
| 596.1 | 4108 | 620 | 326 | 449 | -1157 | -1595 |
| ε∞ | 2.870 | 2.868 | 2.997 | 0.117 | 0.017 | 0.014 |

Each line is a damped oscillator, which adds S/(ω₀² − ω² − iγω) to ε∞. A harmonic calculation gives no γ, so for drawing and tabulating the curves it is set to 3 cm⁻¹ plus 2% of ω₀, which is a setting and not a result. The peaks' heights rest on that, and their areas don't. With the complex index N = √ε, the reflectivity at normal incidence is |(N − 1)/(N + 1)|² and the absorption coefficient is 4πω Im N, with ω in cm⁻¹. Where a line is strong enough for its longitudinal frequency to lie well above it compared with the damping, the real part of the permittivity along its polarisation is negative over much of the range between the two, so light of that polarisation is strongly reflected there (a reststrahlen band), with a peak reflectivity that depends on the assumed damping. The permittivity has off-diagonal entries, which mix the polarisations, so these curves from its diagonal are approximate.

| cm⁻¹ | ε xx (real, imaginary) | ε yy (real, imaginary) | ε zz (real, imaginary) | Reflectivity along x, y, z (%) | Mean absorption (cm⁻¹) |
| --- | --- | --- | --- | --- | --- |
| 8 | 10.16, 0.02 | 10.53, 0.02 | 12.82, 0.04 | 27.3 28.0 31.7 | 0.409 |
| 16 | 10.27, 0.05 | 10.64, 0.05 | 13.02, 0.08 | 27.5 28.2 32.0 | 1.78 |
| 24 | 10.49, 0.08 | 10.85, 0.08 | 13.44, 0.16 | 27.9 28.5 32.6 | 4.74 |
| 32 | 10.87, 0.15 | 11.22, 0.15 | 14.28, 0.35 | 28.6 29.2 33.8 | 12.1 |
| 40 | 11.69, 0.52 | 11.96, 0.35 | 16.76, 2.18 | 30.0 30.4 37.1 | 65.7 |
| 48 | 12.53, 1.31 | 13.98, 2.17 | 15.51, 3.42 | 31.5 33.8 36.1 | 182 |
| 56 | 11.44, 1.76 | 10.08, 1.14 | 11.47, 2.07 | 29.9 27.3 30.1 | 174 |
| 64 | 11.19, 3.26 | 10.93, 1.52 | 12.33, 2.09 | 30.4 29.0 31.4 | 270 |
| 72 | 13.03, 5.63 | 13.32, 1.82 | 14.88, 2.14 | 34.6 32.8 34.9 | 388 |
| 80 | 10.61, 3.05 | 15.62, 3.88 | 13.69, 3.99 | 29.3 36.4 34.2 | 497 |
| 88 | 10.32, 3.22 | 8.00, 4.04 | 16.65, 8.29 | 29.0 26.2 40.0 | 802 |
| 96 | 9.49, 2.92 | 11.03, 2.41 | 10.04, 4.81 | 27.4 29.6 30.2 | 630 |
| 104 | 15.30, 5.30 | 14.14, 3.62 | 9.67, 4.65 | 36.8 34.6 29.5 | 816 |
| 112 | 4.05, 7.96 | 14.06, 8.04 | 11.77, 2.51 | 32.2 37.7 30.8 | 1389 |
| 120 | 8.61, 6.55 | 7.56, 7.14 | 15.46, 4.34 | 30.9 31.1 36.5 | 1402 |
| 128 | 6.36, 2.61 | 10.85, 3.34 | 20.52, 12.72 | 21.0 29.9 45.4 | 1262 |
| 136 | 10.69, 5.84 | 13.56, 11.51 | 11.83, 15.93 | 32.2 40.7 44.7 | 2460 |
| 144 | 6.93, 4.22 | 6.59, 9.43 | 9.71, 9.06 | 24.8 35.0 35.6 | 2215 |
| 152 | 8.79, 4.45 | 8.16, 10.16 | 6.15, 8.68 | 28.0 36.6 33.5 | 2411 |
| 160 | 9.75, 6.59 | 4.16, 11.83 | 9.31, 11.57 | 32.1 40.2 39.0 | 3161 |
| 168 | 8.00, 7.17 | 4.12, 7.86 | 4.34, 9.57 | 31.5 31.9 35.7 | 3145 |
| 176 | 8.97, 7.76 | -0.89, 10.49 | 6.94, 13.64 | 33.2 44.8 41.9 | 4156 |
| 184 | 6.50, 9.39 | 1.91, 3.56 | -2.82, 9.48 | 35.0 18.7 48.7 | 3947 |
| 192 | 3.36, 5.95 | 2.54, 4.64 | 2.40, 3.24 | 26.9 22.8 16.8 | 2729 |
| 200 | 6.28, 8.77 | 4.44, 6.40 | 4.90, 6.44 | 33.7 28.0 28.2 | 3401 |
| 208 | 2.25, 12.17 | 0.91, 4.71 | 6.21, 4.29 | 42.4 26.4 23.9 | 3888 |
| 216 | -0.78, 4.62 | 3.45, 4.11 | 9.44, 14.08 | 34.1 20.5 42.4 | 4134 |
| 224 | 1.49, 5.25 | 2.31, 4.07 | -2.35, 7.88 | 26.8 20.6 45.8 | 4501 |
| 232 | 2.18, 3.14 | 3.31, 2.52 | 1.03, 2.99 | 16.4 14.3 17.9 | 2517 |
| 240 | 3.98, 5.09 | 4.81, 4.56 | 4.09, 3.49 | 24.0 22.9 18.9 | 2885 |
| 248 | 2.50, 6.57 | 1.42, 3.84 | 3.95, 3.27 | 29.6 21.1 18.0 | 3563 |
| 256 | 1.25, 3.84 | 3.80, 1.95 | 5.60, 3.26 | 21.6 13.5 20.7 | 2498 |
| 264 | 2.51, 4.32 | 5.51, 2.74 | 8.30, 6.35 | 21.5 19.4 30.3 | 3007 |
| 272 | 3.21, 4.59 | 6.15, 4.62 | 5.68, 6.94 | 22.3 24.6 29.6 | 3708 |
| 280 | 1.99, 3.85 | 5.52, 5.04 | 7.41, 7.60 | 20.0 24.9 31.8 | 3913 |
| 288 | 0.85, 5.40 | 2.93, 10.34 | 5.08, 11.32 | 29.1 38.4 38.8 | 6528 |
| 296 | 1.30, 3.17 | 0.24, 3.44 | 3.25, 10.06 | 18.1 24.2 37.5 | 5222 |
| 304 | 1.02, 2.67 | 2.60, 3.09 | -1.00, 11.15 | 16.2 16.1 46.0 | 5447 |
| 312 | 1.18, 2.37 | 2.65, 3.74 | -2.39, 7.99 | 13.7 19.0 46.1 | 5430 |
| 320 | 2.06, 1.13 | 3.14, 3.89 | -2.50, 4.08 | 6.0 19.6 46.0 | 4363 |
| 328 | 3.37, 1.47 | 2.32, 4.32 | -0.51, 3.06 | 10.9 21.6 28.6 | 3944 |
| 336 | 3.87, 2.64 | 2.04, 3.48 | 1.39, 2.77 | 15.8 18.2 15.5 | 3604 |
| 344 | 3.07, 2.74 | 3.63, 2.76 | 2.32, 2.43 | 14.9 15.8 12.8 | 3064 |
| 352 | 2.47, 3.56 | 2.06, 5.37 | 4.95, 3.48 | 18.2 26.2 20.1 | 4518 |
| 360 | 2.70, 2.12 | 1.77, 2.25 | 5.83, 9.70 | 11.7 11.9 35.6 | 4526 |
| 368 | 3.27, 2.57 | 3.20, 1.84 | -0.49, 7.49 | 14.5 11.6 38.9 | 4874 |
| 376 | 2.56, 1.99 | 4.07, 2.98 | -0.60, 8.79 | 10.9 17.2 41.5 | 5436 |
| 384 | 3.76, 2.07 | 4.01, 2.53 | -3.26, 4.82 | 13.8 15.7 50.2 | 5229 |
| 392 | 4.17, 2.48 | 5.45, 2.69 | -1.10, 3.90 | 15.9 19.2 35.1 | 4516 |
| 400 | 3.17, 3.14 | 6.51, 4.38 | -1.99, 2.99 | 16.6 24.6 43.9 | 5512 |
| 408 | 3.30, 2.42 | 5.92, 9.08 | -0.54, 2.43 | 14.0 34.3 27.7 | 5859 |
| 416 | 4.71, 2.04 | 1.15, 6.06 | 0.09, 2.49 | 16.0 30.4 21.2 | 5475 |
| 424 | 6.43, 3.90 | 2.76, 5.25 | -0.16, 3.27 | 23.5 24.9 26.3 | 5877 |
| 432 | 3.56, 7.37 | 4.73, 7.39 | -0.67, 2.55 | 30.9 30.6 29.5 | 7652 |
| 440 | 1.88, 5.56 | -1.02, 10.50 | -0.23, 2.43 | 27.1 45.1 24.2 | 9168 |
| 448 | 1.65, 4.38 | -2.90, 6.97 | -0.65, 1.94 | 23.0 47.4 29.1 | 8776 |
| 456 | 3.59, 4.62 | -4.03, 4.62 | 0.22, 1.41 | 22.4 55.4 14.4 | 7818 |
| 464 | 1.69, 7.62 | -2.72, 2.17 | 0.80, 1.87 | 33.8 56.8 12.1 | 8346 |
| 472 | -2.00, 6.24 | -1.44, 1.57 | -0.01, 2.06 | 42.9 45.4 20.3 | 8737 |
| 480 | -1.71, 2.91 | -0.42, 1.12 | 0.39, 1.15 | 41.1 27.7 10.5 | 6301 |
| 488 | -0.37, 1.97 | 0.79, 1.22 | 1.33, 1.17 | 24.8 7.3 5.3 | 4361 |
| 496 | 0.95, 2.22 | 2.00, 2.38 | 2.20, 2.27 | 13.7 12.5 11.9 | 4763 |
| 504 | 0.50, 3.19 | 0.69, 4.56 | 0.80, 4.17 | 21.5 26.6 24.5 | 8190 |
| 512 | 0.33, 2.17 | -1.04, 3.59 | -1.23, 2.65 | 17.4 34.2 36.1 | 8472 |
| 520 | 1.21, 2.55 | -1.81, 2.91 | -0.59, 1.57 | 14.7 42.2 29.1 | 7798 |
| 528 | 1.44, 3.48 | -1.68, 1.67 | -0.37, 1.62 | 19.3 48.3 24.7 | 7765 |
| 536 | -1.31, 4.40 | -1.33, 0.86 | -0.72, 0.98 | 37.2 56.7 37.9 | 8774 |
| 544 | -1.56, 2.01 | -0.76, 0.47 | -0.27, 0.49 | 43.3 56.9 34.4 | 6799 |
| 552 | -1.04, 1.15 | -0.33, 0.32 | 0.08, 0.32 | 43.2 48.6 18.9 | 4910 |
| 560 | -0.33, 0.76 | 0.00, 0.25 | 0.38, 0.25 | 29.4 28.4 5.9 | 3058 |
| 568 | 0.15, 0.95 | 0.25, 0.23 | 0.61, 0.27 | 13.5 10.2 2.1 | 2422 |
| 576 | -0.13, 0.91 | 0.43, 0.22 | 0.68, 0.27 | 20.9 4.7 1.5 | 2529 |
| 584 | 0.15, 0.53 | 0.62, 0.22 | 0.84, 0.23 | 13.3 1.9 0.5 | 1730 |
| 592 | 0.44, 0.61 | 0.69, 0.29 | 0.89, 0.28 | 6.3 1.6 0.6 | 1773 |
| 600 | 0.28, 0.54 | 0.71, 0.20 | 0.92, 0.18 | 9.4 1.1 0.2 | 1545 |
| 608 | 0.45, 0.27 | 0.83, 0.12 | 1.04, 0.11 | 4.5 0.3 0.1 | 785 |
| 616 | 0.65, 0.17 | 0.96, 0.09 | 1.16, 0.08 | 1.3 0.1 0.2 | 476 |
| 624 | 0.82, 0.12 | 1.06, 0.07 | 1.25, 0.06 | 0.4 0.1 0.3 | 346 |
| 632 | 0.96, 0.10 | 1.15, 0.06 | 1.33, 0.05 | 0.1 0.1 0.5 | 275 |
| 640 | 1.07, 0.08 | 1.24, 0.06 | 1.41, 0.05 | 0.1 0.3 0.7 | 230 |
| 648 | 1.17, 0.07 | 1.31, 0.05 | 1.47, 0.04 | 0.2 0.5 0.9 | 198 |
| 656 | 1.25, 0.06 | 1.38, 0.05 | 1.53, 0.04 | 0.3 0.6 1.1 | 174 |
| 664 | 1.33, 0.06 | 1.44, 0.04 | 1.59, 0.04 | 0.5 0.8 1.3 | 155 |
| 672 | 1.40, 0.05 | 1.49, 0.04 | 1.64, 0.03 | 0.7 1.0 1.5 | 140 |
| 680 | 1.47, 0.05 | 1.55, 0.04 | 1.69, 0.03 | 0.9 1.2 1.7 | 127 |
| 688 | 1.52, 0.04 | 1.59, 0.03 | 1.74, 0.03 | 1.1 1.4 1.9 | 117 |
| 696 | 1.58, 0.04 | 1.64, 0.03 | 1.78, 0.03 | 1.3 1.5 2.0 | 108 |

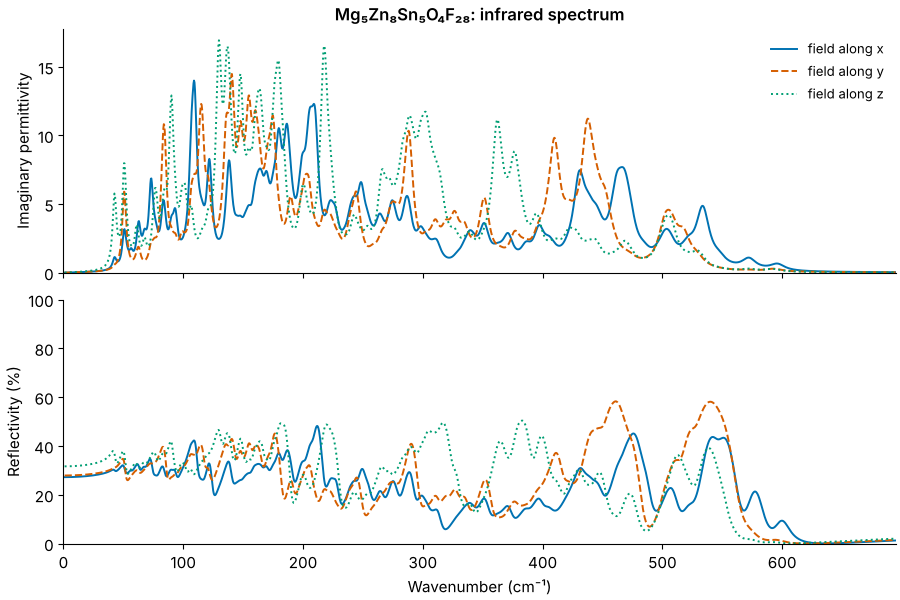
The imaginary permittivity (top) and the reflectivity at normal incidence (bottom) of polymorph F1 of Mg5Zn8Sn5O4F28, for light polarised along each Cartesian axis. Each line has an assumed width of 3 cm⁻¹ plus 2% of its frequency.

Without damping, the widest bands of negative permittivity are 548–562 cm⁻¹ along x; 534–560 cm⁻¹ along y; 534–546 cm⁻¹ along z.

## Error bars

The whole strength is 15693 ± 969 km/mol per formula unit. Worked out again, it changes by 968.4 with the Born charges raised by the program's estimate of their error. With the field's response in HSE06 instead it is 15877 km/mol per formula unit, which the error bar leaves out.

The error bars are numerical, and rounded up. They leave out the functional's own error, which is usually the larger, and all effects of temperature.

## Limits

Widths are assumed. Overtones, combinations, free carriers and the shifts that a powder's grains cause are left out.
